# Molecular dynamics: survival, melting and thermal motion: Li20Zr2Ti, polymorph F1 (part 2 of 2)

Calculated in a learned interatomic potential, except where DFT or a functional is named.

Li20Zr2Ti is treated as an alloy, with no charges.

## Thermal motion

| T (K) | Element | Atoms | Kept one site | Median from a site (Å) | U (Å²) | B (Å²) | Over 2 Å | Over 6 Å | Furthest (Å) | D (cm²/s) | Verdict |
| --- | --- | --- | --- | --- | --- | --- | --- | --- | --- | --- | --- |
| 300 | Li | 320 | 320 | 0.12 | 0.0539 ± 0.0004 | 4.25 ± 0.03 | 0 | 0 | 0.4 | not resolved | vibrates |
| 300 | Ti | 16 | 16 | 0.07 | 0.0119 ± 0.0002 | 0.94 ± 0.02 | 0 | 0 | 0.2 | not resolved | vibrates |
| 300 | Zr | 32 | 32 | 0.09 | 0.0112 ± 0.0002 | 0.89 ± 0.01 | 0 | 0 | 0.2 | not resolved | vibrates |
| 900 | Li | 320 | 0 | 1.31 | none | none | 320 | 314 | 62.0 | not given | order lost |
| 900 | Ti | 16 | 0 | 1.03 | none | none | 16 | 16 | 12.0 | not given | order lost |
| 900 | Zr | 32 | 0 | 1.06 | none | none | 32 | 32 | 12.0 | not given | order lost |
| 1475 | Li | 320 | 0 | 1.38 | none | none | 320 | 317 | 86.9 | not given | order lost |
| 1475 | Ti | 16 | 0 | 1.64 | none | none | 16 | 16 | 40.3 | not given | order lost |
| 1475 | Zr | 32 | 0 | 1.50 | none | none | 32 | 32 | 38.6 | not given | order lost |
| 2050 | Li | 320 | 0 | 1.37 | none | none | 320 | 319 | 109.8 | not given | order lost |
| 2050 | Ti | 16 | 0 | 1.94 | none | none | 16 | 16 | 49.7 | not given | order lost |
| 2050 | Zr | 32 | 0 | 1.59 | none | none | 32 | 32 | 42.8 | not given | order lost |
| 2650 | Li | 320 | 0 | 1.36 | none | none | 320 | 319 | 120.7 | not given | order lost |
| 2650 | Ti | 16 | 0 | 1.52 | none | none | 16 | 16 | 51.1 | not given | order lost |
| 2650 | Zr | 32 | 0 | 1.55 | none | none | 32 | 32 | 66.5 | not given | order lost |

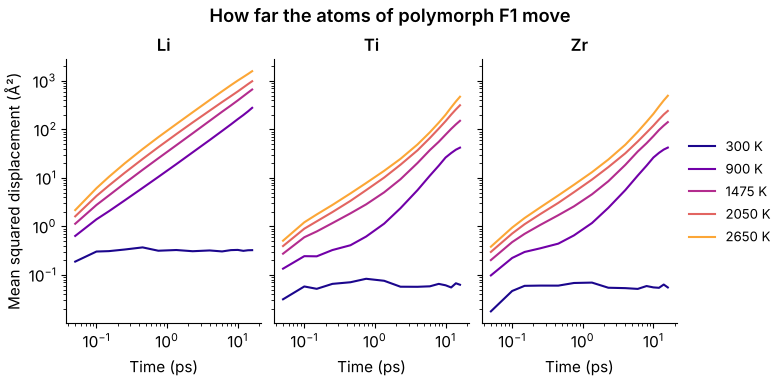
Each element's mean squared displacement against time in polymorph F1, with no defects put in. A level line is bounded motion, such as vibration or a group's turning, and one that keeps rising is hopping, diffusion or the sliding of layers or chains, or, in a run that lost its order, flow.

## Radial distributions

g(r) is the density of one element's atoms at a distance r from another's, over their mean density. It was gathered in the mean cell in steps of 0.05 Å, and is printed in steps of 0.1 Å from the first that isn't empty.

At 300 K:

| r (Å) | Li–Li | Li–Ti | Li–Zr | Ti–Ti | Ti–Zr | Zr–Zr |
| --- | --- | --- | --- | --- | --- | --- |
| 2.45 | 0.02 | 0 | 0 | 0 | 0 | 0 |
| 2.55 | 0.11 | 0 | 0 | 0 | 0 | 0 |
| 2.65 | 0.52 | 0 | 0 | 0 | 0 | 0 |
| 2.75 | 1.40 | 0 | 0 | 0.50 | 2.08 | 0.03 |
| 2.85 | 2.65 | 0 | 0.02 | 7.92 | 23.35 | 1.85 |
| 2.95 | 3.70 | 0 | 0.16 | 38.44 | 67.70 | 17.94 |
| 3.05 | 4.18 | 0 | 0.62 | 65.65 | 57.53 | 37.92 |
| 3.15 | 3.74 | 0 | 1.44 | 40.72 | 18.64 | 21.53 |
| 3.25 | 2.86 | 0 | 1.89 | 10.32 | 2.65 | 3.14 |
| 3.35 | 1.91 | 0 | 1.57 | 1.74 | 0.33 | 0.22 |
| 3.45 | 1.11 | 0 | 0.95 | 0.08 | 0.04 | 0 |
| 3.55 | 0.68 | 0 | 0.37 | 0 | 0 | 0 |
| 3.65 | 0.37 | 0 | 0.12 | 0 | 0 | 0 |
| 3.75 | 0.28 | 0 | 0.04 | 0 | 0 | 0.03 |
| 3.85 | 0.28 | 0 | 0.01 | 0.07 | 0 | 0.18 |
| 3.95 | 0.34 | 0 | 0 | 0.86 | 0 | 1.14 |
| 4.05 | 0.44 | 0 | 0.01 | 3.69 | 0 | 3.67 |
| 4.15 | 0.56 | 0.01 | 0.01 | 11.10 | 0 | 9.26 |
| 4.25 | 0.66 | 0.07 | 0.03 | 20.35 | 0 | 13.52 |
| 4.35 | 0.71 | 0.22 | 0.06 | 23.68 | 0 | 13.97 |
| 4.45 | 0.69 | 0.42 | 0.09 | 15.01 | 0 | 8.05 |
| 4.55 | 0.67 | 0.49 | 0.13 | 6.42 | 0 | 2.40 |
| 4.65 | 0.59 | 0.39 | 0.16 | 1.48 | 0 | 0.35 |
| 4.75 | 0.59 | 0.19 | 0.16 | 0.13 | 0 | 0.02 |
| 4.85 | 0.68 | 0.06 | 0.12 | 0 | 0.04 | 0.26 |
| 4.95 | 0.89 | 0.02 | 0.10 | 0 | 0.86 | 1.82 |
| 5.05 | 1.24 | 0.03 | 0.15 | 0 | 7.37 | 6.82 |
| 5.15 | 1.63 | 0.14 | 0.40 | 0 | 24.72 | 10.79 |
| 5.25 | 1.96 | 0.50 | 0.89 | 0 | 38.49 | 7.13 |
| 5.35 | 2.09 | 0.98 | 1.38 | 0 | 28.61 | 2.02 |
| 5.45 | 1.98 | 1.28 | 1.61 | 0 | 9.57 | 0.29 |
| 5.55 | 1.68 | 1.12 | 1.36 | 0 | 1.89 | 0.01 |
| 5.65 | 1.35 | 0.70 | 0.95 | 0 | 0.17 | 0.07 |
| 5.75 | 1.05 | 0.29 | 0.54 | 0 | 0 | 0.73 |
| 5.85 | 0.91 | 0.11 | 0.29 | 0.96 | 0 | 3.90 |
| 5.95 | 0.89 | 0.16 | 0.18 | 4.87 | 0 | 9.18 |

At 900 K:

| r (Å) | Li–Li | Li–Ti | Li–Zr | Ti–Ti | Ti–Zr | Zr–Zr |
| --- | --- | --- | --- | --- | --- | --- |
| 2.05 | 0.01 | 0 | 0 | 0 | 0 | 0 |
| 2.15 | 0.04 | 0 | 0 | 0 | 0 | 0 |
| 2.25 | 0.14 | 0 | 0 | 0 | 0 | 0 |
| 2.35 | 0.33 | 0 | 0 | 0 | 0 | 0 |
| 2.45 | 0.64 | 0 | 0 | 0 | 0.04 | 0 |
| 2.55 | 1.07 | 0 | 0.02 | 0.33 | 0.77 | 0 |
| 2.65 | 1.46 | 0 | 0.06 | 3.16 | 4.07 | 0.52 |
| 2.75 | 1.86 | 0 | 0.15 | 12.35 | 14.66 | 2.67 |
| 2.85 | 2.08 | 0 | 0.31 | 22.91 | 31.85 | 8.08 |
| 2.95 | 2.17 | 0 | 0.57 | 33.62 | 41.66 | 17.77 |
| 3.05 | 2.08 | 0 | 0.69 | 36.83 | 38.48 | 22.82 |
| 3.15 | 1.96 | 0 | 0.87 | 30.66 | 28.09 | 20.12 |
| 3.25 | 1.80 | 0 | 0.93 | 20.65 | 15.65 | 11.17 |
| 3.35 | 1.62 | 0 | 0.87 | 10.78 | 6.91 | 4.82 |
| 3.45 | 1.41 | 0 | 0.75 | 7.07 | 2.70 | 1.75 |
| 3.55 | 1.22 | 0 | 0.68 | 2.63 | 1.42 | 0.64 |
| 3.65 | 1.10 | 0 | 0.47 | 0.88 | 0.50 | 0.40 |
| 3.75 | 1.01 | 0 | 0.38 | 1.73 | 0.15 | 1.10 |
| 3.85 | 0.93 | 0.01 | 0.28 | 3.30 | 0.05 | 2.57 |
| 3.95 | 0.85 | 0.02 | 0.21 | 6.07 | 0.03 | 3.62 |
| 4.05 | 0.83 | 0.03 | 0.17 | 7.53 | 0 | 6.16 |
| 4.15 | 0.78 | 0.06 | 0.13 | 9.41 | 0 | 6.75 |
| 4.25 | 0.78 | 0.10 | 0.09 | 13.51 | 0.01 | 8.63 |
| 4.35 | 0.76 | 0.14 | 0.11 | 13.46 | 0.01 | 8.25 |
| 4.45 | 0.79 | 0.21 | 0.12 | 11.64 | 0.04 | 6.78 |
| 4.55 | 0.81 | 0.24 | 0.14 | 10.35 | 0.08 | 5.65 |
| 4.65 | 0.84 | 0.24 | 0.17 | 6.97 | 0.41 | 3.84 |
| 4.75 | 0.89 | 0.24 | 0.20 | 4.08 | 0.99 | 2.96 |
| 4.85 | 0.95 | 0.25 | 0.27 | 1.54 | 3.22 | 2.74 |
| 4.95 | 1.03 | 0.29 | 0.34 | 0.70 | 7.38 | 3.45 |
| 5.05 | 1.07 | 0.31 | 0.45 | 0.13 | 12.89 | 5.13 |
| 5.15 | 1.11 | 0.38 | 0.55 | 0.04 | 19.45 | 5.66 |
| 5.25 | 1.15 | 0.48 | 0.66 | 0.08 | 21.24 | 5.46 |
| 5.35 | 1.20 | 0.59 | 0.72 | 0.04 | 20.62 | 4.25 |
| 5.45 | 1.22 | 0.67 | 0.76 | 0.04 | 15.99 | 3.03 |
| 5.55 | 1.25 | 0.67 | 0.75 | 0.24 | 10.07 | 1.95 |
| 5.65 | 1.24 | 0.66 | 0.69 | 0.50 | 5.45 | 1.89 |
| 5.75 | 1.24 | 0.68 | 0.64 | 1.77 | 2.67 | 2.76 |
| 5.85 | 1.21 | 0.64 | 0.57 | 3.80 | 0.99 | 4.58 |
| 5.95 | 1.19 | 0.58 | 0.49 | 5.50 | 0.40 | 7.03 |

At 1475 K:

| r (Å) | Li–Li | Li–Ti | Li–Zr | Ti–Ti | Ti–Zr | Zr–Zr |
| --- | --- | --- | --- | --- | --- | --- |
| 1.95 | 0.02 | 0 | 0 | 0 | 0 | 0 |
| 2.05 | 0.05 | 0 | 0 | 0 | 0 | 0 |
| 2.15 | 0.16 | 0.01 | 0 | 0.25 | 0 | 0 |
| 2.25 | 0.33 | 0.02 | 0.01 | 1.16 | 0.11 | 0 |
| 2.35 | 0.54 | 0.04 | 0.02 | 2.77 | 0.53 | 0.05 |
| 2.45 | 0.83 | 0.12 | 0.04 | 7.24 | 1.56 | 0.34 |
| 2.55 | 1.17 | 0.18 | 0.13 | 11.59 | 4.56 | 0.99 |
| 2.65 | 1.41 | 0.31 | 0.23 | 15.58 | 9.58 | 3.43 |
| 2.75 | 1.65 | 0.39 | 0.34 | 24.60 | 13.39 | 6.79 |
| 2.85 | 1.72 | 0.53 | 0.41 | 23.93 | 17.25 | 12.96 |
| 2.95 | 1.77 | 0.47 | 0.55 | 20.60 | 20.45 | 17.31 |
| 3.05 | 1.75 | 0.49 | 0.62 | 18.41 | 18.18 | 19.55 |
| 3.15 | 1.71 | 0.48 | 0.60 | 12.49 | 15.09 | 19.05 |
| 3.25 | 1.56 | 0.44 | 0.54 | 11.63 | 11.85 | 16.91 |
| 3.35 | 1.46 | 0.38 | 0.54 | 8.30 | 10.32 | 13.55 |
| 3.45 | 1.40 | 0.33 | 0.50 | 5.84 | 7.56 | 10.78 |
| 3.55 | 1.25 | 0.36 | 0.45 | 4.87 | 5.73 | 8.30 |
| 3.65 | 1.17 | 0.34 | 0.38 | 5.04 | 4.10 | 6.04 |
| 3.75 | 1.09 | 0.27 | 0.42 | 3.70 | 4.21 | 4.63 |
| 3.85 | 1.03 | 0.26 | 0.32 | 3.10 | 3.06 | 3.68 |
| 3.95 | 0.97 | 0.25 | 0.30 | 2.88 | 3.06 | 3.25 |
| 4.05 | 0.93 | 0.22 | 0.32 | 3.09 | 2.88 | 2.96 |
| 4.15 | 0.89 | 0.27 | 0.24 | 2.87 | 2.67 | 2.77 |
| 4.25 | 0.88 | 0.25 | 0.28 | 3.20 | 2.64 | 2.33 |
| 4.35 | 0.85 | 0.26 | 0.28 | 3.17 | 2.91 | 2.54 |
| 4.45 | 0.89 | 0.29 | 0.29 | 3.39 | 3.51 | 2.56 |
| 4.55 | 0.87 | 0.28 | 0.28 | 4.55 | 4.01 | 2.97 |
| 4.65 | 0.89 | 0.32 | 0.32 | 5.28 | 4.13 | 2.68 |
| 4.75 | 0.91 | 0.38 | 0.35 | 5.27 | 4.98 | 3.85 |
| 4.85 | 0.97 | 0.42 | 0.41 | 6.37 | 5.99 | 4.19 |
| 4.95 | 1.00 | 0.41 | 0.44 | 6.34 | 6.65 | 5.25 |
| 5.05 | 1.03 | 0.51 | 0.44 | 6.60 | 6.75 | 5.59 |
| 5.15 | 1.05 | 0.51 | 0.51 | 6.71 | 7.10 | 6.51 |
| 5.25 | 1.09 | 0.57 | 0.51 | 8.24 | 7.40 | 6.49 |
| 5.35 | 1.09 | 0.58 | 0.56 | 5.84 | 7.60 | 6.99 |
| 5.45 | 1.12 | 0.64 | 0.59 | 6.44 | 7.45 | 6.92 |
| 5.55 | 1.13 | 0.57 | 0.61 | 6.12 | 7.62 | 7.05 |
| 5.65 | 1.14 | 0.60 | 0.61 | 5.69 | 6.87 | 6.55 |
| 5.75 | 1.14 | 0.62 | 0.64 | 5.31 | 6.77 | 6.31 |
| 5.85 | 1.16 | 0.62 | 0.63 | 4.62 | 6.19 | 6.48 |
| 5.95 | 1.13 | 0.57 | 0.62 | 5.32 | 5.78 | 6.04 |

At 2050 K:

| r (Å) | Li–Li | Li–Ti | Li–Zr | Ti–Ti | Ti–Zr | Zr–Zr |
| --- | --- | --- | --- | --- | --- | --- |
| 1.75 | 0.01 | 0 | 0 | 0 | 0 | 0 |
| 1.85 | 0.02 | 0 | 0 | 0 | 0 | 0 |
| 1.95 | 0.04 | 0.01 | 0 | 0 | 0 | 0 |
| 2.05 | 0.13 | 0 | 0 | 0.31 | 0 | 0 |
| 2.15 | 0.22 | 0.01 | 0 | 0.28 | 0.07 | 0 |
| 2.25 | 0.39 | 0.05 | 0.02 | 1.60 | 0.59 | 0 |
| 2.35 | 0.61 | 0.07 | 0.03 | 3.89 | 0.90 | 0.30 |
| 2.45 | 0.86 | 0.18 | 0.09 | 6.46 | 3.47 | 0.67 |
| 2.55 | 1.08 | 0.33 | 0.20 | 14.97 | 6.53 | 2.99 |
| 2.65 | 1.32 | 0.35 | 0.31 | 15.07 | 11.19 | 5.14 |
| 2.75 | 1.46 | 0.41 | 0.39 | 19.33 | 16.52 | 8.35 |
| 2.85 | 1.50 | 0.57 | 0.51 | 19.81 | 19.38 | 13.23 |
| 2.95 | 1.60 | 0.51 | 0.65 | 16.49 | 18.98 | 16.29 |
| 3.05 | 1.58 | 0.57 | 0.67 | 15.75 | 19.74 | 17.38 |
| 3.15 | 1.55 | 0.49 | 0.64 | 12.31 | 16.43 | 16.04 |
| 3.25 | 1.46 | 0.46 | 0.72 | 9.55 | 13.62 | 15.63 |
| 3.35 | 1.42 | 0.48 | 0.58 | 5.27 | 10.44 | 12.89 |
| 3.45 | 1.36 | 0.48 | 0.59 | 5.53 | 9.53 | 10.15 |
| 3.55 | 1.25 | 0.39 | 0.49 | 5.98 | 6.68 | 7.94 |
| 3.65 | 1.18 | 0.31 | 0.48 | 4.13 | 6.42 | 6.68 |
| 3.75 | 1.13 | 0.36 | 0.47 | 4.10 | 5.20 | 5.49 |
| 3.85 | 1.09 | 0.36 | 0.45 | 3.27 | 3.82 | 5.06 |
| 3.95 | 1.01 | 0.30 | 0.40 | 3.17 | 3.97 | 3.77 |
| 4.05 | 0.99 | 0.34 | 0.37 | 3.68 | 3.68 | 3.48 |
| 4.15 | 0.94 | 0.25 | 0.35 | 3.18 | 3.66 | 3.23 |
| 4.25 | 0.94 | 0.33 | 0.35 | 3.12 | 2.64 | 3.03 |
| 4.35 | 0.93 | 0.32 | 0.38 | 3.54 | 3.30 | 2.66 |
| 4.45 | 0.91 | 0.38 | 0.36 | 3.65 | 4.03 | 3.48 |
| 4.55 | 0.93 | 0.40 | 0.35 | 3.25 | 3.55 | 3.08 |
| 4.65 | 0.93 | 0.40 | 0.42 | 5.94 | 4.82 | 3.49 |
| 4.75 | 0.92 | 0.47 | 0.45 | 5.95 | 5.12 | 3.85 |
| 4.85 | 0.96 | 0.52 | 0.45 | 6.73 | 5.29 | 4.29 |
| 4.95 | 0.95 | 0.54 | 0.52 | 6.67 | 5.90 | 4.81 |
| 5.05 | 0.99 | 0.54 | 0.52 | 7.15 | 6.37 | 5.62 |
| 5.15 | 1.00 | 0.62 | 0.55 | 7.17 | 6.98 | 6.03 |
| 5.25 | 1.01 | 0.64 | 0.60 | 5.55 | 7.30 | 6.22 |
| 5.35 | 1.06 | 0.63 | 0.63 | 6.52 | 6.69 | 6.20 |
| 5.45 | 1.03 | 0.63 | 0.65 | 7.09 | 7.23 | 6.93 |
| 5.55 | 1.07 | 0.67 | 0.67 | 6.10 | 6.84 | 6.86 |
| 5.65 | 1.08 | 0.63 | 0.73 | 6.72 | 7.00 | 6.71 |
| 5.75 | 1.09 | 0.67 | 0.71 | 5.84 | 6.80 | 6.38 |
| 5.85 | 1.10 | 0.66 | 0.70 | 4.78 | 6.14 | 6.27 |
| 5.95 | 1.08 | 0.72 | 0.68 | 4.88 | 5.75 | 6.09 |

At 2650 K:

| r (Å) | Li–Li | Li–Ti | Li–Zr | Ti–Ti | Ti–Zr | Zr–Zr |
| --- | --- | --- | --- | --- | --- | --- |
| 1.75 | 0.01 | 0 | 0 | 0 | 0 | 0 |
| 1.85 | 0.04 | 0 | 0 | 0 | 0 | 0 |
| 1.95 | 0.07 | 0 | 0 | 0 | 0 | 0 |
| 2.05 | 0.16 | 0.02 | 0 | 1.13 | 0 | 0 |
| 2.15 | 0.27 | 0.03 | 0 | 1.39 | 0 | 0 |
| 2.25 | 0.44 | 0.10 | 0.04 | 3.72 | 1.53 | 0.23 |
| 2.35 | 0.66 | 0.14 | 0.07 | 5.93 | 2.20 | 0.78 |
| 2.45 | 0.82 | 0.19 | 0.12 | 9.36 | 4.69 | 2.02 |
| 2.55 | 1.09 | 0.43 | 0.26 | 13.50 | 8.56 | 3.13 |
| 2.65 | 1.25 | 0.49 | 0.38 | 14.04 | 13.35 | 6.86 |
| 2.75 | 1.36 | 0.56 | 0.55 | 16.99 | 18.01 | 10.93 |
| 2.85 | 1.45 | 0.61 | 0.59 | 20.88 | 17.59 | 13.29 |
| 2.95 | 1.50 | 0.59 | 0.67 | 18.23 | 18.44 | 17.59 |
| 3.05 | 1.47 | 0.61 | 0.77 | 13.02 | 18.20 | 18.87 |
| 3.15 | 1.45 | 0.57 | 0.68 | 11.86 | 17.48 | 17.28 |
| 3.25 | 1.38 | 0.68 | 0.69 | 9.82 | 13.90 | 16.10 |
| 3.35 | 1.39 | 0.64 | 0.68 | 7.70 | 11.65 | 13.24 |
| 3.45 | 1.29 | 0.52 | 0.60 | 6.49 | 9.34 | 10.69 |
| 3.55 | 1.22 | 0.50 | 0.59 | 5.86 | 7.84 | 10.35 |
| 3.65 | 1.18 | 0.57 | 0.49 | 5.92 | 6.58 | 8.71 |
| 3.75 | 1.14 | 0.43 | 0.51 | 4.58 | 6.46 | 6.77 |
| 3.85 | 1.07 | 0.39 | 0.46 | 4.57 | 4.74 | 6.47 |
| 3.95 | 1.03 | 0.46 | 0.46 | 4.93 | 5.23 | 4.63 |
| 4.05 | 1.04 | 0.44 | 0.46 | 3.54 | 4.50 | 5.00 |
| 4.15 | 1.00 | 0.38 | 0.43 | 4.67 | 3.86 | 4.27 |
| 4.25 | 0.96 | 0.37 | 0.40 | 4.09 | 4.42 | 4.24 |
| 4.35 | 0.96 | 0.45 | 0.43 | 3.40 | 3.98 | 3.57 |
| 4.45 | 0.93 | 0.43 | 0.46 | 4.04 | 3.99 | 3.35 |
| 4.55 | 0.94 | 0.45 | 0.44 | 4.78 | 4.96 | 4.04 |
| 4.65 | 0.96 | 0.56 | 0.47 | 5.44 | 4.73 | 4.50 |
| 4.75 | 0.93 | 0.51 | 0.51 | 6.20 | 5.19 | 4.47 |
| 4.85 | 0.96 | 0.57 | 0.52 | 6.87 | 6.16 | 5.86 |
| 4.95 | 0.99 | 0.65 | 0.52 | 6.80 | 6.16 | 5.86 |
| 5.05 | 1.00 | 0.59 | 0.59 | 6.89 | 7.27 | 5.70 |
| 5.15 | 1.00 | 0.68 | 0.67 | 7.33 | 6.48 | 6.31 |
| 5.25 | 1.01 | 0.68 | 0.64 | 6.16 | 6.88 | 6.52 |
| 5.35 | 1.01 | 0.66 | 0.69 | 6.70 | 7.39 | 6.90 |
| 5.45 | 1.02 | 0.67 | 0.70 | 6.35 | 7.82 | 6.90 |
| 5.55 | 1.03 | 0.72 | 0.73 | 7.35 | 7.22 | 6.97 |
| 5.65 | 1.05 | 0.69 | 0.74 | 6.99 | 7.09 | 7.10 |
| 5.75 | 1.02 | 0.75 | 0.74 | 6.22 | 6.58 | 6.99 |
| 5.85 | 1.06 | 0.76 | 0.70 | 5.51 | 6.82 | 6.19 |
| 5.95 | 1.05 | 0.72 | 0.75 | 5.24 | 5.88 | 5.87 |

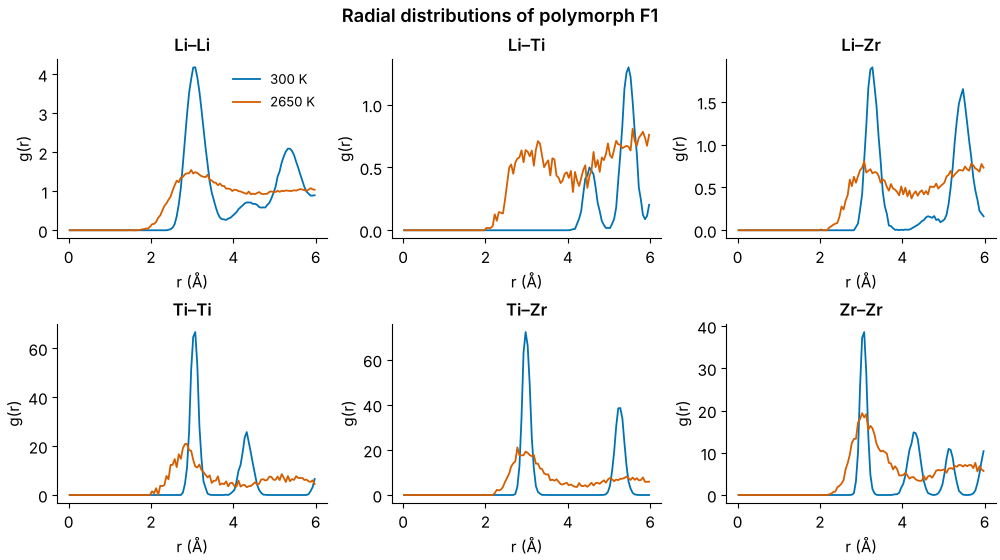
The radial distribution of each pair of elements in polymorph F1, at 300 and 2650 K.

The number of neighbours is the integral of 4πr²ρ g(r) out to the minimum after the first peak, on the finer steps. A peak under 0.8 doesn't count, and a pair is left out unless g(r), smoothed, then falls to under 1 and under 0.6 of the peak within the range gathered.

| T (K) | Pair | Peak (Å) | Height | Minimum (Å) | Of the second round the first | Of the first round the second |
| --- | --- | --- | --- | --- | --- | --- |
| 300 | Li–Li | 3.08 | 4.2 | 3.85 | 11.85 | 11.85 |
| 900 | Li–Li | 2.93 | 2.2 | 4.35 | 13.41 | 13.41 |
| 1475 | Li–Li | 2.98 | 1.8 | 4.40 | 12.40 | 12.40 |
| 2050 | Li–Li | 2.98 | 1.6 | 4.45 | 11.13 | 11.13 |
| 300 | Li–Zr | 3.28 | 1.9 | 3.95 | 0.40 | 4.00 |
| 900 | Li–Zr | 3.28 | 0.9 | 4.30 | 0.41 | 4.08 |
| 300 | Ti–Ti | 3.08 | 66.7 | 3.60 | 4.00 | 4.00 |
| 300 | Ti–Zr | 2.98 | 72.2 | 3.65 | 8.00 | 4.00 |
| 900 | Ti–Zr | 2.98 | 44.9 | 4.15 | 8.00 | 4.00 |
| 300 | Zr–Zr | 3.08 | 38.6 | 3.55 | 4.00 | 4.00 |
| 900 | Zr–Zr | 3.03 | 23.4 | 3.65 | 4.03 | 4.03 |

## Vibrational spectra

Each element's spectrum is the power of the Fourier transform of its velocities, in overlapping windows of 4 ps, with the frequencies corrected for the time step. For comparison the 1104 harmonic modes of the same box were found at 0 K by finite displacements, up to 10.3 THz, and none is imaginary beyond 0.3i THz. The difference between the two is from expansion and anharmonic motion.

The spectrum of Li in 1/THz, smoothed by a Gaussian of σ = 0.15 THz, up to 11.6 THz and without the empty rows:

| THz | Harmonic | 300 K | 900 K | 1475 K | 2050 K | 2650 K |
| --- | --- | --- | --- | --- | --- | --- |
| 0.12 | 0.002 | 0.001 | 0.082 | 0.132 | 0.163 | 0.194 |
| 0.38 | 0.002 | 0.003 | 0.083 | 0.126 | 0.157 | 0.194 |
| 0.62 | 0.006 | 0.007 | 0.082 | 0.120 | 0.148 | 0.185 |
| 0.88 | 0.007 | 0.013 | 0.082 | 0.115 | 0.141 | 0.175 |
| 1.12 | 0.006 | 0.022 | 0.082 | 0.111 | 0.136 | 0.166 |
| 1.38 | 0.007 | 0.027 | 0.082 | 0.108 | 0.132 | 0.159 |
| 1.62 | 0.022 | 0.027 | 0.082 | 0.105 | 0.127 | 0.151 |
| 1.88 | 0.029 | 0.027 | 0.083 | 0.103 | 0.122 | 0.143 |
| 2.12 | 0.021 | 0.031 | 0.086 | 0.102 | 0.119 | 0.138 |
| 2.38 | 0.022 | 0.042 | 0.088 | 0.100 | 0.116 | 0.131 |
| 2.62 | 0.037 | 0.063 | 0.089 | 0.099 | 0.114 | 0.124 |
| 2.88 | 0.049 | 0.082 | 0.090 | 0.097 | 0.111 | 0.118 |
| 3.12 | 0.043 | 0.090 | 0.091 | 0.097 | 0.109 | 0.113 |
| 3.38 | 0.048 | 0.091 | 0.092 | 0.097 | 0.106 | 0.107 |
| 3.62 | 0.119 | 0.092 | 0.093 | 0.097 | 0.103 | 0.103 |
| 3.88 | 0.177 | 0.092 | 0.094 | 0.097 | 0.100 | 0.099 |
| 4.12 | 0.089 | 0.093 | 0.095 | 0.097 | 0.098 | 0.094 |
| 4.38 | 0.071 | 0.095 | 0.097 | 0.097 | 0.096 | 0.089 |
| 4.62 | 0.068 | 0.101 | 0.099 | 0.096 | 0.092 | 0.086 |
| 4.88 | 0.080 | 0.119 | 0.101 | 0.094 | 0.090 | 0.082 |
| 5.12 | 0.093 | 0.138 | 0.102 | 0.094 | 0.089 | 0.079 |
| 5.38 | 0.145 | 0.148 | 0.102 | 0.095 | 0.087 | 0.076 |
| 5.62 | 0.152 | 0.157 | 0.104 | 0.094 | 0.084 | 0.071 |
| 5.88 | 0.133 | 0.162 | 0.106 | 0.093 | 0.082 | 0.067 |
| 6.12 | 0.181 | 0.161 | 0.108 | 0.091 | 0.079 | 0.064 |
| 6.38 | 0.169 | 0.165 | 0.108 | 0.090 | 0.075 | 0.061 |
| 6.62 | 0.142 | 0.167 | 0.107 | 0.088 | 0.072 | 0.057 |
| 6.88 | 0.126 | 0.154 | 0.106 | 0.085 | 0.070 | 0.054 |
| 7.12 | 0.230 | 0.140 | 0.105 | 0.081 | 0.067 | 0.051 |
| 7.38 | 0.217 | 0.136 | 0.102 | 0.079 | 0.063 | 0.048 |
| 7.62 | 0.127 | 0.137 | 0.099 | 0.076 | 0.059 | 0.045 |
| 7.88 | 0.104 | 0.140 | 0.096 | 0.072 | 0.056 | 0.042 |
| 8.12 | 0.126 | 0.143 | 0.092 | 0.067 | 0.052 | 0.039 |
| 8.38 | 0.126 | 0.149 | 0.086 | 0.063 | 0.048 | 0.036 |
| 8.62 | 0.111 | 0.157 | 0.080 | 0.059 | 0.045 | 0.033 |
| 8.88 | 0.142 | 0.154 | 0.074 | 0.055 | 0.041 | 0.031 |
| 9.12 | 0.246 | 0.128 | 0.069 | 0.051 | 0.038 | 0.029 |
| 9.38 | 0.273 | 0.090 | 0.062 | 0.046 | 0.035 | 0.027 |
| 9.62 | 0.152 | 0.058 | 0.054 | 0.042 | 0.032 | 0.025 |
| 9.88 | 0.040 | 0.038 | 0.048 | 0.038 | 0.030 | 0.023 |
| 10.12 | 0.031 | 0.027 | 0.043 | 0.035 | 0.028 | 0.021 |
| 10.38 | 0.022 | 0.020 | 0.038 | 0.031 | 0.025 | 0.019 |
| 10.62 | 0.002 | 0.015 | 0.033 | 0.029 | 0.023 | 0.018 |
| 10.88 | 0.000 | 0.012 | 0.029 | 0.026 | 0.021 | 0.017 |
| 11.12 | 0.000 | 0.010 | 0.025 | 0.023 | 0.019 | 0.015 |
| 11.38 | 0.000 | 0.009 | 0.022 | 0.021 | 0.017 | 0.014 |
| 11.62 | 0.000 | 0.007 | 0.019 | 0.019 | 0.016 | 0.013 |

The spectrum of Ti in 1/THz, smoothed by a Gaussian of σ = 0.15 THz, up to 11.6 THz and without the empty rows:

| THz | Harmonic | 300 K | 900 K | 1475 K | 2050 K | 2650 K |
| --- | --- | --- | --- | --- | --- | --- |
| 0.12 | 0.017 | 0.001 | 0.004 | 0.054 | 0.083 | 0.097 |
| 0.38 | 0.004 | 0.002 | 0.005 | 0.059 | 0.087 | 0.113 |
| 0.62 | 0.009 | 0.003 | 0.011 | 0.067 | 0.093 | 0.118 |
| 0.88 | 0.002 | 0.004 | 0.020 | 0.077 | 0.096 | 0.117 |
| 1.12 | 0.001 | 0.017 | 0.023 | 0.086 | 0.097 | 0.121 |
| 1.38 | 0.024 | 0.039 | 0.026 | 0.095 | 0.098 | 0.123 |
| 1.62 | 0.075 | 0.041 | 0.039 | 0.102 | 0.102 | 0.120 |
| 1.88 | 0.030 | 0.026 | 0.048 | 0.104 | 0.108 | 0.122 |
| 2.12 | 0.003 | 0.027 | 0.051 | 0.107 | 0.114 | 0.127 |
| 2.38 | 0.034 | 0.057 | 0.056 | 0.113 | 0.121 | 0.133 |
| 2.62 | 0.125 | 0.067 | 0.058 | 0.122 | 0.126 | 0.136 |
| 2.88 | 0.058 | 0.057 | 0.062 | 0.132 | 0.131 | 0.141 |
| 3.12 | 0.079 | 0.100 | 0.073 | 0.134 | 0.144 | 0.144 |
| 3.38 | 0.138 | 0.168 | 0.087 | 0.143 | 0.158 | 0.148 |
| 3.62 | 0.083 | 0.132 | 0.094 | 0.154 | 0.163 | 0.157 |
| 3.88 | 0.030 | 0.065 | 0.103 | 0.153 | 0.164 | 0.166 |
| 4.12 | 0.051 | 0.105 | 0.129 | 0.156 | 0.161 | 0.168 |
| 4.38 | 0.175 | 0.154 | 0.151 | 0.166 | 0.165 | 0.163 |
| 4.62 | 0.138 | 0.152 | 0.157 | 0.174 | 0.171 | 0.160 |
| 4.88 | 0.180 | 0.136 | 0.150 | 0.183 | 0.172 | 0.157 |
| 5.12 | 0.120 | 0.103 | 0.148 | 0.180 | 0.167 | 0.145 |
| 5.38 | 0.077 | 0.096 | 0.185 | 0.167 | 0.158 | 0.138 |
| 5.62 | 0.098 | 0.170 | 0.236 | 0.155 | 0.147 | 0.130 |
| 5.88 | 0.281 | 0.271 | 0.272 | 0.151 | 0.138 | 0.115 |
| 6.12 | 0.331 | 0.289 | 0.318 | 0.153 | 0.130 | 0.103 |
| 6.38 | 0.278 | 0.298 | 0.361 | 0.146 | 0.114 | 0.097 |
| 6.62 | 0.291 | 0.394 | 0.352 | 0.123 | 0.096 | 0.086 |
| 6.88 | 0.579 | 0.422 | 0.257 | 0.099 | 0.082 | 0.068 |
| 7.12 | 0.408 | 0.303 | 0.149 | 0.081 | 0.065 | 0.053 |
| 7.38 | 0.207 | 0.150 | 0.092 | 0.064 | 0.049 | 0.042 |
| 7.62 | 0.050 | 0.051 | 0.059 | 0.049 | 0.040 | 0.034 |
| 7.88 | 0.004 | 0.021 | 0.041 | 0.037 | 0.033 | 0.030 |
| 8.12 | 0.001 | 0.014 | 0.032 | 0.030 | 0.027 | 0.024 |
| 8.38 | 0.001 | 0.011 | 0.026 | 0.024 | 0.022 | 0.020 |
| 8.62 | 0.000 | 0.008 | 0.020 | 0.020 | 0.018 | 0.017 |
| 8.88 | 0.000 | 0.007 | 0.016 | 0.016 | 0.016 | 0.014 |
| 9.12 | 0.000 | 0.006 | 0.013 | 0.013 | 0.013 | 0.011 |
| 9.38 | 0.000 | 0.005 | 0.011 | 0.011 | 0.011 | 0.010 |
| 9.62 | 0.000 | 0.004 | 0.009 | 0.010 | 0.009 | 0.009 |
| 9.88 | 0.000 | 0.003 | 0.007 | 0.008 | 0.008 | 0.008 |
| 10.12 | 0.000 | 0.003 | 0.007 | 0.007 | 0.007 | 0.007 |
| 10.38 | 0.000 | 0.002 | 0.006 | 0.006 | 0.005 | 0.006 |
| 10.62 | 0.000 | 0.002 | 0.005 | 0.005 | 0.005 | 0.005 |
| 10.88 | 0.000 | 0.002 | 0.004 | 0.004 | 0.004 | 0.005 |
| 11.12 | 0.000 | 0.002 | 0.003 | 0.004 | 0.004 | 0.004 |
| 11.38 | 0.000 | 0.001 | 0.003 | 0.003 | 0.003 | 0.003 |
| 11.62 | 0.000 | 0.001 | 0.002 | 0.003 | 0.003 | 0.003 |

The spectrum of Zr in 1/THz, smoothed by a Gaussian of σ = 0.15 THz, up to 11.6 THz and without the empty rows:

| THz | Harmonic | 300 K | 900 K | 1475 K | 2050 K | 2650 K |
| --- | --- | --- | --- | --- | --- | --- |
| 0.12 | 0.032 | 0.001 | 0.008 | 0.089 | 0.138 | 0.166 |
| 0.38 | 0.008 | 0.004 | 0.011 | 0.103 | 0.150 | 0.178 |
| 0.62 | 0.016 | 0.006 | 0.027 | 0.120 | 0.164 | 0.178 |
| 0.88 | 0.005 | 0.009 | 0.054 | 0.136 | 0.176 | 0.182 |
| 1.12 | 0.002 | 0.042 | 0.065 | 0.156 | 0.177 | 0.197 |
| 1.38 | 0.046 | 0.092 | 0.085 | 0.175 | 0.176 | 0.200 |
| 1.62 | 0.146 | 0.096 | 0.159 | 0.186 | 0.183 | 0.197 |
| 1.88 | 0.062 | 0.068 | 0.213 | 0.191 | 0.191 | 0.195 |
| 2.12 | 0.017 | 0.117 | 0.200 | 0.195 | 0.194 | 0.194 |
| 2.38 | 0.146 | 0.235 | 0.172 | 0.199 | 0.192 | 0.198 |
| 2.62 | 0.464 | 0.235 | 0.145 | 0.208 | 0.192 | 0.196 |
| 2.88 | 0.200 | 0.155 | 0.127 | 0.212 | 0.191 | 0.185 |
| 3.12 | 0.129 | 0.118 | 0.157 | 0.203 | 0.188 | 0.177 |
| 3.38 | 0.077 | 0.120 | 0.231 | 0.192 | 0.182 | 0.169 |
| 3.62 | 0.128 | 0.167 | 0.334 | 0.181 | 0.171 | 0.156 |
| 3.88 | 0.137 | 0.325 | 0.399 | 0.171 | 0.160 | 0.145 |
| 4.12 | 0.327 | 0.516 | 0.336 | 0.165 | 0.150 | 0.135 |
| 4.38 | 0.554 | 0.481 | 0.217 | 0.158 | 0.139 | 0.122 |
| 4.62 | 0.443 | 0.253 | 0.157 | 0.144 | 0.127 | 0.111 |
| 4.88 | 0.126 | 0.112 | 0.139 | 0.126 | 0.112 | 0.099 |
| 5.12 | 0.113 | 0.097 | 0.116 | 0.111 | 0.097 | 0.086 |
| 5.38 | 0.122 | 0.090 | 0.098 | 0.097 | 0.082 | 0.074 |
| 5.62 | 0.085 | 0.091 | 0.090 | 0.080 | 0.069 | 0.063 |
| 5.88 | 0.081 | 0.122 | 0.082 | 0.066 | 0.057 | 0.052 |
| 6.12 | 0.168 | 0.111 | 0.068 | 0.055 | 0.046 | 0.043 |
| 6.38 | 0.081 | 0.070 | 0.062 | 0.043 | 0.037 | 0.034 |
| 6.62 | 0.049 | 0.063 | 0.058 | 0.033 | 0.029 | 0.027 |
| 6.88 | 0.081 | 0.062 | 0.044 | 0.025 | 0.024 | 0.022 |
| 7.12 | 0.060 | 0.047 | 0.028 | 0.021 | 0.019 | 0.019 |
| 7.38 | 0.033 | 0.027 | 0.020 | 0.017 | 0.016 | 0.016 |
| 7.62 | 0.011 | 0.013 | 0.015 | 0.014 | 0.013 | 0.013 |
| 7.88 | 0.004 | 0.008 | 0.012 | 0.011 | 0.011 | 0.011 |
| 8.12 | 0.003 | 0.007 | 0.010 | 0.009 | 0.009 | 0.009 |
| 8.38 | 0.003 | 0.006 | 0.008 | 0.007 | 0.008 | 0.008 |
| 8.62 | 0.002 | 0.005 | 0.007 | 0.006 | 0.007 | 0.007 |
| 8.88 | 0.002 | 0.005 | 0.005 | 0.005 | 0.006 | 0.006 |
| 9.12 | 0.003 | 0.004 | 0.004 | 0.004 | 0.005 | 0.005 |
| 9.38 | 0.004 | 0.003 | 0.004 | 0.004 | 0.004 | 0.004 |
| 9.62 | 0.003 | 0.002 | 0.003 | 0.003 | 0.004 | 0.004 |
| 9.88 | 0.001 | 0.001 | 0.003 | 0.003 | 0.003 | 0.003 |
| 10.12 | 0.000 | 0.001 | 0.002 | 0.002 | 0.003 | 0.003 |
| 10.38 | 0.000 | 0.001 | 0.002 | 0.002 | 0.002 | 0.002 |
| 10.62 | 0.000 | 0.001 | 0.002 | 0.002 | 0.002 | 0.002 |
| 10.88 | 0.000 | 0.001 | 0.002 | 0.002 | 0.002 | 0.002 |
| 11.12 | 0.000 | 0.001 | 0.001 | 0.001 | 0.002 | 0.002 |
| 11.38 | 0.000 | 0.000 | 0.001 | 0.001 | 0.001 | 0.001 |
| 11.62 | 0.000 | 0.000 | 0.001 | 0.001 | 0.001 | 0.001 |

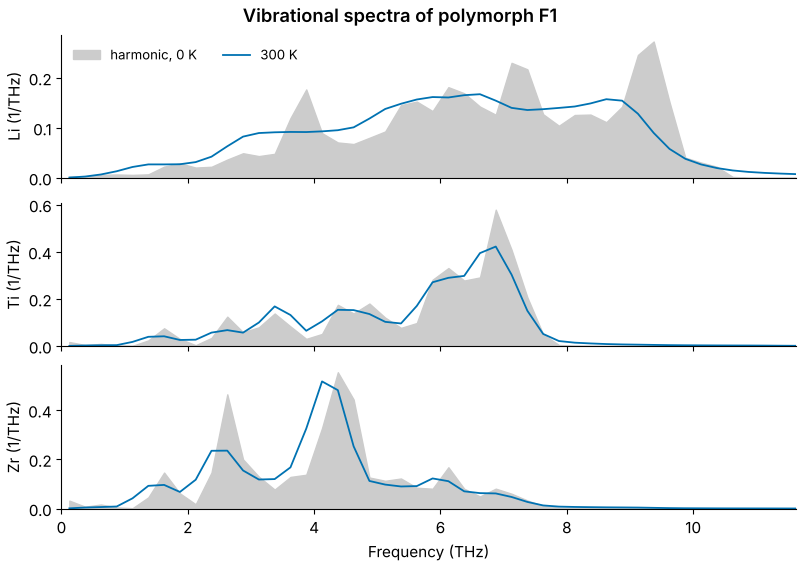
Each element's vibrational spectrum in polymorph F1, from its velocities at 300 K, over the harmonic spectrum of the same box at 0 K (grey). Each curve has an area of 1.

Each element's mean frequency is the first moment of its spectrum before smoothing, from 0.2 THz to a quarter above the highest harmonic mode. Broad tails count in it, so it can rise while the peaks fall. The table has it in THz, with the error from the scatter between parts of the run, and its change from the harmonic one.

| Element | Harmonic | 300 K | 900 K | 1475 K | 2050 K | 2650 K |
| --- | --- | --- | --- | --- | --- | --- |
| Li | 6.67 | 6.30 ± 0.03 (−5.5%) | 5.43 ± 0.01 (−18.7%) | 4.86 ± 0.01 (−27.1%) | 4.35 ± 0.01 (−34.9%) | 3.84 ± 0.02 (−42.5%) |
| Ti | 5.56 | 5.53 ± 0.04 (−0.6%) | 5.48 ± 0.06 (−1.5%) | 4.39 ± 0.03 (−21.0%) | 4.17 ± 0.05 (−25.0%) | 3.91 ± 0.10 (−29.7%) |
| Zr | 4.07 | 4.05 ± 0.07 (−0.6%) | 3.76 ± 0.08 (−7.7%) | 3.22 ± 0.06 (−21.0%) | 3.04 ± 0.01 (−25.4%) | 2.91 ± 0.03 (−28.6%) |
